# Growing a film: the amorphous limit and substrates: LiGaPdI4, polymorph S1

The nominal charges in LiGaPdI4 are Li +1, Ga +1, Pd +2 and I -1.

Five copies of S1, of 112 atoms each, were melted in the learned potential at 2000 K, which is superheated and no melting point, and held there for 8 ps. Each liquid was relaxed as it stood, and also cooled from 1500 to 400 K at 34.4 K/ps and then relaxed.

To melt it, the crystal was expanded and heated in steps. The slowest element's mean square displacement in each step, as the median of the five, and then in each held liquid over its second half:
```
1200 K  1.62 Å²
1600 K  3.72 Å²
2000 K  9.48 Å²
in the liquids: 16.4 11.7 15.9 15.8 15.1 Å²
```

Energies in meV/atom at 0 K. Strongest Bragg peak (S1 has 0.94; above 0.5 not counted as a glass). Share of the nominal anions bonded to another one.
```
melt  quench   E - E(S1)  V/V(S1)  Bragg peak  paired anions
   1  at once     +114.1     1.19        0.23           0.12
   2  at once      +90.7     1.17        0.27           0.03
   3  at once     +117.3     1.17        0.20           0.08
   4  at once      +97.5     1.20        0.27           0.12
   5  at once     +120.6     1.14        0.17           0.06
   1  cooled       +66.2     1.19        0.17           0.03
   2  cooled       +61.2     1.20        0.20           0.00
   3  cooled       +68.6     1.24        0.18           0.06
   4  cooled       +58.4     1.18        0.23           0.00
   5  cooled       +67.5     1.26        0.18           0.03
at once: 5 glasses, lowest +90.7, mean +108.0, standard deviation 13.2
cooled: 5 glasses, lowest +58.4, mean +64.4, standard deviation 4.4
```

The samples are small and were cooled in picoseconds, so a real amorphous film would lie lower, and the limit is an upper bound. The standard deviation is between melts, and leaves out the error of the potential. Only lattices were compared, with nothing calculated of the interface or of reactions at it. Matches in large cells often arise by chance. The glasses have more bonds between anions than the crystal, so they aren't quite the same compound in another arrangement.

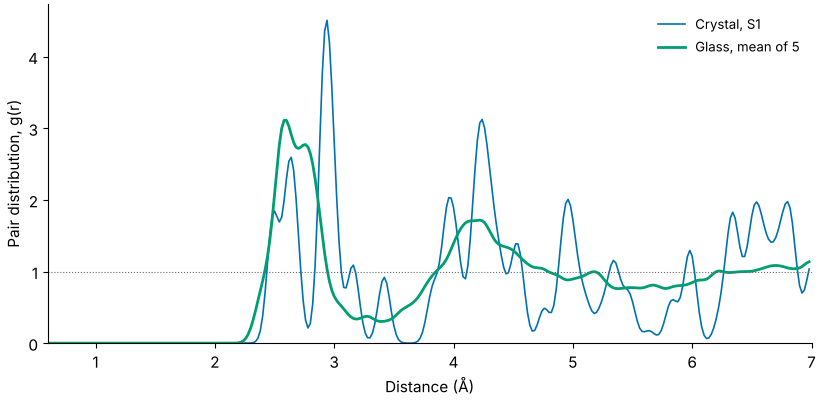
The pair distribution of all atoms in S1 and in the cooled glasses, broadened by 0.05 Å.

Each close polymorph's matches follow. Planes are indexed in the conventional cell on the first line, and a positive strain stretches the film.

```
S1: P4_322, a b c 8.467 8.467 12.017, angles 90.0 90.0 90.0, from DFT, at this ordering's positions with shared sites taken as one
substrate  face        film plane  cells, film:substrate  area (Å²)  film's strains (%)
LiF        (0 0 1)     (0 0 1)                       1:9       71.2  -0.36 -0.36
CaF2       (0 0 1)     (0 0 1)                       1:5       73.2  +1.08 +1.08
MgO        (0 0 1)     (0 0 1)                       1:8       70.1  -1.10 -1.10
InP        (0 0 1)     (0 0 1)                       1:4       69.3  -1.68 -1.68
Si         (0 0 1)     (0 0 1)                       1:5       73.8  +1.49 +1.49
GaP        (0 0 1)     (0 0 1)                       1:5       74.0  +1.57 +1.57
substrates that match: 8 of 29, the first 6 shown
```

```
F3: Cm, a b c 28.606 8.142 7.464, angles 90.0 90.1 90.0, from DFT, at this ordering's positions with shared sites taken as one
substrate  face        film plane  cells, film:substrate  area (Å²)  film's strains (%)
LaAlO3     (0 1 -1 2)  (1 1 0)                       1:4      114.4  +1.70 +1.31
CaF2       (0 0 1)     (1 1 0)                       1:8      117.2  +2.96 +2.55
substrates that match: 2 of 29
```

```
F2-1: P2, a b c 8.445 8.445 24.172, angles 90.0 90.2 90.0, from DFT
substrate  face        film plane  cells, film:substrate  area (Å²)  film's strains (%)
LiF        (0 0 1)     (0 0 1)                       1:9       71.2  -0.10 -0.10
MgO        (0 0 1)     (0 0 1)                       1:8       70.1  -0.85 -0.85
CaF2       (0 0 1)     (0 0 1)                       1:5       73.2  +1.34 +1.34
InP        (0 0 1)     (0 0 1)                       1:4       69.3  -1.42 -1.42
Si         (0 0 1)     (0 0 1)                       1:5       73.8  +1.75 +1.75
GaP        (0 0 1)     (0 0 1)                       1:5       74.0  +1.84 +1.83
substrates that match: 6 of 29
```

```
S41: Cm, a b c 14.366 8.098 7.459, angles 90.0 93.3 90.0, from DFT
substrate  face        film plane  cells, film:substrate  area (Å²)  film's strains (%)
AlN        (0 0 0 1)   (0 0 1)                       1:7       58.3  +1.33 -1.07
Al2O3      (0 0 0 1)   (0 0 1)                       1:3       58.6  +1.59 -0.82
SiC        (0 0 0 1)   (0 0 1)                       1:7       57.3  +0.44 -1.94
InP        (1 1 1)     (0 0 1)                       1:4       60.0  +2.81 +0.37
Pt         (1 1 1)     (0 0 1)                       1:9       60.1  +2.92 +0.48
LiF        (0 0 1)     (0 0 1)                      2:15      118.6  +2.70 -0.70
substrates that match: 6 of 29
```

```
S77: Cm, a b c 14.371 8.094 10.061, angles 90.0 132.3 90.0, from DFT
substrate  face        film plane  cells, film:substrate  area (Å²)  film's strains (%)
AlN        (0 0 0 1)   (0 0 1)                       1:7       58.3  +1.38 -1.10
Al2O3      (0 0 0 1)   (0 0 1)                       1:3       58.6  +1.64 -0.85
SiC        (0 0 0 1)   (0 0 1)                       1:7       57.3  +0.48 -1.98
InP        (1 1 1)     (0 0 1)                       1:4       60.0  +2.86 +0.34
Pt         (1 1 1)     (0 0 1)                       1:9       60.1  +2.97 +0.45
LiF        (0 0 1)     (0 0 1)                      2:15      118.6  +2.71 -0.70
substrates that match: 6 of 29
```

```
S258: Pc, a b c 4.125 7.389 14.912, angles 90.0 105.5 90.0, from DFT
substrate  face        film plane  cells, film:substrate  area (Å²)  film's strains (%)
InP        (1 1 1)     (0 0 1)                       1:2       30.0  +0.90 -2.43
Pt         (1 1 1)     (0 0 1)                       2:9       60.1  +1.01 -2.33
MgO        (1 1 0)     (0 0 1)                       2:5       62.0  +1.48 +0.16
Al2O3      (0 0 0 1)   (0 1 0)                       2:6      117.2  -0.03 -1.10
AlN        (0 0 0 1)   (0 1 0)                      2:14      116.6  -0.28 -1.35
SiC        (0 0 0 1)   (0 1 0)                      2:14      114.6  -1.16 -2.22
substrates that match: 7 of 29, the first 6 shown
```

```
F2: P1, a b c 8.467 8.489 23.972, angles 90.0 90.1 90.1, from DFT, at this ordering's positions with shared sites taken as one
substrate  face        film plane  cells, film:substrate  area (Å²)  film's strains (%)
LiF        (0 0 1)     (0 0 1)                       1:9       71.2  -0.35 -0.63
CaF2       (0 0 1)     (0 0 1)                       1:5       73.2  +1.08 +0.81
MgO        (0 0 1)     (0 0 1)                       1:8       70.1  -1.10 -1.37
InP        (0 0 1)     (0 0 1)                       1:4       69.3  -1.67 -1.94
Si         (0 0 1)     (0 0 1)                       1:5       73.8  +1.49 +1.21
GaP        (0 0 1)     (0 0 1)                       1:5       74.0  +1.58 +1.30
substrates that match: 8 of 29, the first 6 shown
```

```
S297: P2_1, a b c 4.111 11.884 9.037, angles 90.0 92.5 90.0, from DFT
substrate  face        film plane  cells, film:substrate  area (Å²)  film's strains (%)
MgO        (1 1 0)     (0 1 0)                       1:3       37.2  +2.93 -2.67
InP        (1 1 0)     (0 0 1)                       1:2       49.0  +1.25 -0.93
Ge         (0 0 1)     (0 0 1)                       1:3       48.0  +0.93 -2.75
GaAs       (0 0 1)     (0 0 1)                       1:3       47.9  +0.84 -2.83
Al2O3      (0 0 0 1)   (0 0 1)                       2:5       97.7  +0.05 -0.09
Pt         (1 1 1)     (0 0 1)                      2:15      100.2  +1.36 +1.22
substrates that match: 8 of 29, the first 6 shown
```

```
S306: P1, a b c 6.519 8.452 8.453, angles 77.3 89.9 90.0, from DFT
substrate  face        film plane  cells, film:substrate  area (Å²)  film's strains (%)
KBr        (0 0 1)     (0 1 -1)                      1:4       85.5  +0.27 -0.97
CdTe       (0 0 1)     (0 1 -1)                      1:4       85.1  +0.07 -1.17
MgO        (0 0 1)     (0 1 -1)                     1:10       87.6  +1.54 +0.29
MgF2       (0 0 1)     (0 1 -1)                      1:4       84.5  -0.32 -1.55
TiO2       (0 0 1)     (0 1 -1)                      1:4       84.0  -0.58 -1.81
ZnO        (0 0 0 1)   (0 0 1)                      2:12      108.5  -0.68 -0.89
substrates that match: 7 of 29, the first 6 shown
```

```
S589: Cc, a b c 14.395 8.312 7.331, angles 90.0 93.4 90.0, from DFT
substrate  face        film plane  cells, film:substrate  area (Å²)  film's strains (%)
InP        (1 1 1)     (0 0 1)                       1:4       60.0  +0.17 +0.16
Pt         (1 1 1)     (0 0 1)                       1:9       60.1  +0.28 +0.27
Al2O3      (0 0 0 1)   (0 0 1)                       1:3       58.6  -1.02 -1.03
AlN        (0 0 0 1)   (0 0 1)                       1:7       58.3  -1.27 -1.28
SiC        (0 0 0 1)   (0 0 1)                       1:7       57.3  -2.14 -2.15
ZnO        (0 0 0 1)   (0 0 1)                       1:7       63.3  +2.85 +2.84
substrates that match: 8 of 29, the first 6 shown
```

```
S622: Pc, a b c 7.315 8.315 14.447, angles 90.0 95.7 90.0, from DFT
substrate  face        film plane  cells, film:substrate  area (Å²)  film's strains (%)
InP        (1 1 1)     (0 0 1)                       1:4       60.0  +0.12 -1.44
Al2O3      (0 0 0 1)   (1 0 0)                       1:6      117.2  -1.07 -1.38
AlN        (0 0 0 1)   (1 0 0)                      1:14      116.6  -1.32 -1.63
SiC        (0 0 0 1)   (1 0 0)                      1:14      114.6  -2.19 -2.50
LiF        (0 0 1)     (1 0 0)                      1:15      118.6  +1.46 -2.67
substrates that match: 5 of 29
```

```
S16: P-1, a b c 7.365 8.262 8.298, angles 63.7 73.7 73.8, from DFT
substrate  face        film plane  cells, film:substrate  area (Å²)  film's strains (%)
BaF2       (1 1 1)     (0 1 1)                       1:4       65.8  +2.54 -0.24
Cu         (1 1 1)     (0 1 1)                      1:12       65.9  +2.56 -0.22
SiC        (0 0 0 1)   (1 0 1)                       1:9       73.6  -1.07 -2.89
AlN        (0 0 0 1)   (1 0 1)                       1:9       75.0  -0.19 -2.02
substrates that match: 4 of 29
```

Those substrates' conventional cells, in Å, as relaxed in r²SCAN+rVV10:
```
LiF      Fm-3m     3.977 3.977 3.977
CaF2     Fm-3m     5.413 5.413 5.413
MgO      Fm-3m     4.187 4.187 4.187
InP      F-43m     5.887 5.887 5.887
Si       Fd-3m     5.434 5.434 5.434
GaP      F-43m     5.439 5.439 5.439
LaAlO3   R-3c      5.351 5.351 13.075
AlN      P6_3mc    3.101 3.101 4.969
Al2O3    R-3c      4.750 4.750 12.962
SiC      P6_3mc    3.074 3.074 10.063
Pt       Fm-3m     3.929 3.929 3.929
Ge       Fd-3m     5.654 5.654 5.654
GaAs     F-43m     5.649 5.649 5.649
KBr      Fm-3m     6.537 6.537 6.537
CdTe     F-43m     6.523 6.523 6.523
MgF2     P4_2/mnm  4.595 4.595 3.030
TiO2     P4_2/mnm  4.583 4.583 2.951
ZnO      P6_3mc    3.231 3.231 5.201
BaF2     Fm-3m     6.166 6.166 6.166
Cu       Fm-3m     3.561 3.561 3.561
```
